# Raman spectra of a single crystal: Cs2KZn6H12Au3N6O30, polymorph F1

The nominal charges in Cs2KZn6H12Au3N6O30 are Cs +1, K +1, Zn +2, H +1, Au +1, N +5 and O -2.

## Ordering F1-1 (P1)

It stands for 94% of the polymorph at 300 K. Its modes are its own, so what follows isn't averaged with other orderings.

The modes are from r²SCAN+rVV10, and the response to a field from r²SCAN, in our DFT code.

A single crystal shows a mode's Raman tensor entry by entry. With the laser polarised along i and the analyser along j, a line's area goes as the square of the entry ij, summed over a degenerate mode's partners, times (ν₀ − ν)⁴ (n + 1)/ν, as in a powder. The tensors are those calculated for the Raman spectrum, in the Cartesian axes of the relaxed cell, and are printed in its log.

The largest area is that of the mode at 43 cm⁻¹ (A) in the geometry xx, where the squared entry is 0.0849 Å⁴/amu. With that as 100, at 532 nm and 300 K, the areas are:

| cm⁻¹ | Symmetry | xx | yy | zz | yz | xz | xy |
| --- | --- | --- | --- | --- | --- | --- | --- |
| 30.6 | A | 9.8 | 0.6 | 2.3 | 3.0 | 4.1 | 0.5 |
| 32.1 | A | 22.6 | 0.2 | 41.5 | 3.5 | 17.6 | 0.3 |
| 39.5 | A | 6.1 | 0.0 | 2.4 | 1.1 | 0.3 | 0.5 |
| 40.2 | A | 0.3 | 0.0 | 0.0 | 3.9 | 0.3 | 1.5 |
| 42.9 | A | 100.0 | 2.4 | 11.8 | 1.4 | 19.7 | 17.0 |
| 46.0 | A | 0.9 | 4.7 | 0.1 | 28.4 | 0.1 | 1.8 |
| 47.8 | A | 4.3 | 2.8 | 20.4 | 11.2 | 0.0 | 9.9 |
| 49.3 | A | 14.1 | 8.9 | 0.1 | 5.4 | 2.1 | 1.4 |
| 52.4 | A | 1.3 | 2.0 | 1.2 | 5.6 | 0.3 | 0.8 |
| 56.4 | A | 10.3 | 0.5 | 8.4 | 0.1 | 0.2 | 0.1 |
| 56.9 | A | 15.6 | 3.1 | 3.5 | 0.8 | 3.1 | 1.3 |
| 58.1 | A | 5.1 | 10.3 | 0.9 | 15.5 | 0.0 | 12.4 |
| 59.5 | A | 5.8 | 1.3 | 0.0 | 0.0 | 10.9 | 17.4 |
| 60.2 | A | 1.3 | 18.9 | 13.4 | 0.0 | 0.2 | 0.2 |
| 62.7 | A | 20.8 | 2.9 | 0.5 | 2.4 | 1.1 | 6.0 |
| 67.9 | A | 3.3 | 9.3 | 3.7 | 3.3 | 0.9 | 1.2 |
| 69.1 | A | 18.4 | 0.3 | 0.4 | 0.7 | 5.0 | 2.1 |
| 73.0 | A | 23.4 | 0.3 | 27.4 | 1.3 | 1.2 | 0.3 |
| 75.5 | A | 0.3 | 2.8 | 18.1 | 1.5 | 0.2 | 3.1 |
| 76.3 | A | 1.5 | 0.0 | 0.0 | 0.0 | 0.2 | 0.4 |
| 78.9 | A | 7.5 | 1.1 | 6.1 | 1.0 | 9.1 | 0.9 |
| 79.5 | A | 1.2 | 0.9 | 1.7 | 10.2 | 11.9 | 2.1 |
| 83.3 | A | 2.2 | 2.9 | 9.6 | 8.5 | 10.8 | 2.7 |
| 84.4 | A | 0.1 | 8.0 | 0.1 | 9.6 | 0.7 | 0.0 |
| 87.5 | A | 2.7 | 20.8 | 1.7 | 8.9 | 5.9 | 2.1 |
| 90.2 | A | 1.0 | 0.1 | 4.5 | 0.1 | 9.6 | 2.1 |
| 91.8 | A | 13.9 | 1.6 | 33.7 | 2.7 | 4.0 | 1.0 |
| 94.5 | A | 19.1 | 0.2 | 3.0 | 5.9 | 1.9 | 2.3 |
| 96.2 | A | 10.3 | 23.5 | 1.2 | 1.4 | 6.6 | 0.5 |
| 99.6 | A | 0.8 | 17.1 | 11.5 | 2.2 | 3.0 | 0.8 |
| 101.6 | A | 11.3 | 0.2 | 0.6 | 6.9 | 3.7 | 0.1 |
| 103.1 | A | 13.8 | 1.2 | 7.1 | 1.3 | 3.9 | 1.5 |
| 104.7 | A | 3.9 | 0.4 | 1.3 | 1.3 | 4.3 | 3.1 |
| 106.6 | A | 6.1 | 1.1 | 1.1 | 0.2 | 14.7 | 1.5 |
| 110.4 | A | 5.7 | 0.0 | 1.7 | 0.4 | 24.3 | 1.1 |
| 113.2 | A | 10.5 | 0.1 | 4.9 | 0.2 | 6.2 | 0.5 |
| 113.8 | A | 3.3 | 0.3 | 33.1 | 0.1 | 0.9 | 2.2 |
| 115.8 | A | 0.3 | 7.7 | 0.7 | 1.2 | 1.1 | 0.1 |
| 116.9 | A | 12.0 | 10.3 | 11.7 | 13.8 | 4.9 | 1.7 |
| 117.7 | A | 0.2 | 1.3 | 5.0 | 2.0 | 21.9 | 0.2 |
| 120.4 | A | 16.8 | 17.9 | 0.4 | 10.3 | 50.8 | 4.1 |
| 121.5 | A | 1.5 | 0.1 | 8.4 | 14.7 | 1.3 | 5.9 |
| 123.6 | A | 6.4 | 3.2 | 14.1 | 8.9 | 0.0 | 0.0 |
| 123.8 | A | 0.0 | 0.0 | 0.3 | 10.2 | 4.8 | 3.3 |
| 128.7 | A | 0.1 | 0.1 | 20.3 | 4.9 | 10.5 | 0.1 |
| 131.2 | A | 0.6 | 0.0 | 1.5 | 2.9 | 14.4 | 0.0 |
| 133.7 | A | 0.0 | 6.6 | 2.9 | 9.0 | 1.8 | 0.5 |
| 134.9 | A | 13.5 | 0.0 | 3.1 | 0.8 | 3.7 | 1.2 |
| 136.5 | A | 0.5 | 0.3 | 3.6 | 4.1 | 1.5 | 0.9 |
| 138.6 | A | 2.6 | 1.3 | 15.7 | 1.4 | 4.3 | 0.6 |
| 139.9 | A | 17.8 | 1.3 | 12.5 | 1.0 | 0.1 | 2.4 |
| 142.9 | A | 1.3 | 0.0 | 1.5 | 15.1 | 0.4 | 0.9 |
| 146.5 | A | 0.3 | 4.8 | 0.0 | 6.7 | 1.9 | 1.0 |
| 148.9 | A | 0.9 | 0.0 | 0.2 | 0.1 | 2.5 | 13.8 |
| 150.6 | A | 1.1 | 7.2 | 0.3 | 2.3 | 0.8 | 0.0 |
| 152.3 | A | 3.2 | 1.0 | 14.2 | 0.1 | 0.0 | 5.5 |
| 155.1 | A | 0.1 | 0.8 | 2.6 | 0.0 | 3.6 | 2.2 |
| 159.1 | A | 0.1 | 1.8 | 24.3 | 4.1 | 2.1 | 0.2 |
| 159.5 | A | 1.1 | 0.6 | 11.5 | 5.6 | 0.6 | 0.6 |
| 164.1 | A | 8.3 | 0.0 | 0.5 | 11.9 | 15.7 | 1.1 |
| 173.9 | A | 6.9 | 15.7 | 0.9 | 0.2 | 0.0 | 8.8 |
| 176.2 | A | 1.9 | 11.5 | 1.5 | 0.5 | 0.0 | 5.7 |
| 180.4 | A | 4.2 | 3.0 | 5.1 | 0.1 | 0.2 | 0.9 |
| 182.3 | A | 14.8 | 0.6 | 1.5 | 3.7 | 0.3 | 0.2 |
| 189.5 | A | 0.4 | 2.7 | 0.1 | 1.6 | 0.4 | 0.5 |
| 192.5 | A | 1.9 | 14.2 | 0.5 | 1.3 | 0.7 | 1.6 |
| 199.7 | A | 0.0 | 2.9 | 1.2 | 0.0 | 0.3 | 1.7 |
| 201.5 | A | 7.6 | 8.6 | 2.6 | 14.6 | 0.0 | 6.1 |
| 209.6 | A | 16.0 | 16.5 | 8.1 | 5.0 | 0.1 | 2.5 |
| 211.6 | A | 1.5 | 2.8 | 0.1 | 0.0 | 2.4 | 0.3 |
| 220.4 | A | 6.8 | 4.4 | 13.0 | 0.1 | 0.2 | 0.3 |
| 230.9 | A | 1.0 | 9.9 | 4.2 | 1.3 | 0.1 | 0.0 |
| 247.5 | A | 4.6 | 0.0 | 0.6 | 0.2 | 0.3 | 0.3 |
| 273.3 | A | 2.0 | 1.4 | 18.0 | 4.5 | 5.1 | 0.6 |
| 277.7 | A | 7.1 | 1.5 | 3.1 | 0.0 | 2.4 | 0.0 |
| 290.3 | A | 4.1 | 2.9 | 3.6 | 0.1 | 0.6 | 0.0 |
| 297.6 | A | 9.7 | 1.1 | 0.1 | 0.0 | 0.2 | 4.1 |
| 301.7 | A | 0.0 | 2.0 | 0.0 | 0.5 | 1.1 | 0.1 |
| 311.4 | A | 0.9 | 0.9 | 1.8 | 0.5 | 0.0 | 0.7 |
| 322.4 | A | 17.2 | 2.4 | 0.5 | 0.0 | 0.4 | 0.0 |
| 335.0 | A | 10.7 | 5.1 | 4.2 | 0.0 | 0.0 | 0.2 |
| 364.2 | A | 5.1 | 2.4 | 1.6 | 0.1 | 0.0 | 0.2 |
| 374.1 | A | 1.1 | 2.7 | 0.5 | 1.3 | 0.1 | 0.0 |
| 383.1 | A | 8.9 | 14.5 | 11.9 | 0.4 | 0.1 | 0.0 |
| 397.7 | A | 27.5 | 22.9 | 7.3 | 0.0 | 0.2 | 0.2 |
| 400.7 | A | 0.1 | 0.0 | 0.7 | 0.9 | 0.4 | 0.0 |
| 406.8 | A | 0.4 | 3.5 | 1.2 | 0.0 | 0.1 | 0.3 |
| 421.3 | A | 5.7 | 1.2 | 0.2 | 0.1 | 0.7 | 0.0 |
| 424.4 | A | 1.9 | 7.1 | 3.6 | 0.4 | 0.0 | 0.1 |
| 433.0 | A | 2.0 | 2.5 | 4.7 | 0.0 | 0.5 | 0.7 |
| 437.9 | A | 0.4 | 2.2 | 0.5 | 0.1 | 0.5 | 0.1 |
| 441.4 | A | 2.2 | 1.5 | 0.5 | 0.4 | 0.0 | 0.4 |
| 458.1 | A | 0.7 | 0.1 | 0.5 | 0.1 | 0.3 | 0.1 |
| 462.4 | A | 6.8 | 7.3 | 1.3 | 0.1 | 0.0 | 1.1 |
| 475.6 | A | 14.9 | 63.8 | 5.6 | 0.3 | 1.1 | 0.1 |
| 494.3 | A | 1.3 | 0.4 | 0.6 | 0.0 | 0.0 | 0.0 |
| 508.6 | A | 1.0 | 0.0 | 3.0 | 0.0 | 2.0 | 0.6 |
| 513.3 | A | 0.9 | 1.1 | 0.4 | 1.4 | 0.2 | 1.0 |
| 521.4 | A | 1.4 | 16.1 | 1.8 | 1.4 | 0.1 | 2.8 |
| 527.0 | A | 0.2 | 0.4 | 0.1 | 0.7 | 0.0 | 0.1 |
| 535.3 | A | 0.0 | 0.0 | 1.4 | 0.4 | 0.1 | 0.3 |
| 541.7 | A | 11.8 | 7.5 | 0.5 | 1.2 | 0.1 | 0.0 |
| 558.5 | A | 0.8 | 2.8 | 0.9 | 0.1 | 0.2 | 0.6 |
| 572.1 | A | 0.5 | 0.1 | 1.9 | 0.0 | 0.2 | 0.0 |
| 590.8 | A | 0.0 | 0.3 | 0.6 | 0.0 | 0.0 | 5.5 |
| 641.9 | A | 0.0 | 0.9 | 1.0 | 0.0 | 0.0 | 2.2 |
| 644.4 | A | 0.0 | 2.3 | 0.6 | 0.9 | 1.1 | 0.5 |
| 671.1 | A | 0.3 | 1.2 | 0.3 | 0.4 | 0.3 | 0.1 |
| 706.1 | A | 0.5 | 0.7 | 0.1 | 0.0 | 0.3 | 1.2 |
| 707.7 | A | 0.0 | 0.6 | 0.0 | 0.7 | 0.0 | 0.2 |
| 712.2 | A | 2.4 | 1.3 | 0.1 | 0.7 | 0.0 | 0.2 |
| 713.5 | A | 0.2 | 0.2 | 0.0 | 1.6 | 0.1 | 0.9 |
| 714.5 | A | 0.6 | 1.7 | 0.1 | 1.8 | 0.0 | 0.1 |
| 718.1 | A | 0.1 | 1.2 | 1.0 | 0.1 | 0.3 | 0.1 |
| 722.0 | A | 0.3 | 0.0 | 5.2 | 0.1 | 0.1 | 1.0 |
| 725.1 | A | 0.3 | 0.0 | 0.6 | 0.4 | 0.5 | 1.8 |
| 734.5 | A | 0.8 | 1.4 | 0.1 | 0.7 | 0.2 | 1.2 |
| 739.8 | A | 0.6 | 3.2 | 1.0 | 0.3 | 0.3 | 0.1 |
| 746.9 | A | 0.0 | 0.0 | 1.9 | 0.0 | 0.7 | 0.0 |
| 749.3 | A | 0.1 | 0.0 | 3.1 | 0.9 | 0.7 | 0.4 |
| 753.8 | A | 0.7 | 0.1 | 0.4 | 0.0 | 0.5 | 0.2 |
| 758.4 | A | 1.0 | 0.0 | 1.2 | 0.3 | 2.0 | 0.1 |
| 765.8 | A | 0.9 | 0.5 | 0.2 | 1.3 | 0.0 | 0.5 |
| 798.4 | A | 0.9 | 0.0 | 10.2 | 0.0 | 2.9 | 0.1 |
| 798.7 | A | 0.1 | 0.0 | 1.4 | 0.0 | 0.1 | 0.0 |
| 803.6 | A | 0.0 | 0.8 | 6.4 | 1.4 | 0.0 | 0.1 |
| 807.9 | A | 0.2 | 0.1 | 0.5 | 1.3 | 0.6 | 0.1 |
| 811.7 | A | 0.5 | 0.1 | 0.5 | 1.0 | 0.2 | 2.6 |
| 814.5 | A | 0.0 | 1.4 | 0.8 | 0.2 | 0.2 | 0.1 |
| 818.3 | A | 0.0 | 0.4 | 0.5 | 0.2 | 0.0 | 0.0 |
| 822.6 | A | 0.1 | 0.6 | 0.3 | 0.0 | 0.1 | 0.0 |
| 846.9 | A | 2.3 | 0.0 | 0.1 | 0.1 | 0.3 | 0.1 |
| 859.6 | A | 0.2 | 1.7 | 0.0 | 0.2 | 0.2 | 0.0 |
| 865.3 | A | 0.0 | 1.9 | 0.0 | 0.0 | 0.3 | 0.0 |
| 899.3 | A | 0.5 | 2.2 | 0.4 | 0.0 | 0.3 | 0.0 |
| 923.2 | A | 0.2 | 0.3 | 1.5 | 0.0 | 0.3 | 0.0 |
| 939.3 | A | 0.2 | 1.6 | 0.1 | 1.0 | 0.4 | 0.0 |
| 948.2 | A | 0.3 | 0.0 | 0.1 | 2.0 | 0.2 | 0.0 |
| 966.6 | A | 0.1 | 0.0 | 1.4 | 0.4 | 0.4 | 0.1 |
| 987.7 | A | 0.2 | 2.0 | 0.0 | 0.0 | 0.3 | 0.3 |
| 1020.4 | A | 1.4 | 1.0 | 0.1 | 0.0 | 0.0 | 0.1 |
| 1035.8 | A | 0.7 | 1.9 | 0.0 | 0.3 | 0.0 | 0.2 |
| 1040.1 | A | 0.0 | 0.6 | 0.0 | 0.0 | 0.1 | 0.5 |
| 1053.6 | A | 9.0 | 0.4 | 33.3 | 0.0 | 0.1 | 0.8 |
| 1055.6 | A | 10.7 | 23.4 | 49.7 | 1.6 | 0.2 | 0.1 |
| 1061.3 | A | 25.0 | 14.0 | 8.8 | 1.0 | 3.1 | 0.9 |
| 1068.8 | A | 2.1 | 3.7 | 0.5 | 1.0 | 0.1 | 0.0 |
| 1070.4 | A | 8.2 | 7.2 | 5.1 | 0.0 | 1.8 | 0.1 |
| 1074.2 | A | 10.4 | 29.4 | 40.0 | 2.7 | 1.0 | 0.1 |
| 1076.1 | A | 3.1 | 0.9 | 0.1 | 0.1 | 0.0 | 0.1 |
| 1076.9 | A | 17.9 | 30.5 | 39.3 | 0.3 | 2.2 | 0.3 |
| 1136.1 | A | 0.0 | 0.2 | 1.3 | 2.2 | 0.4 | 0.0 |
| 1317.4 | A | 0.1 | 0.0 | 0.2 | 0.5 | 0.5 | 1.2 |
| 1319.4 | A | 5.5 | 0.7 | 2.0 | 0.6 | 0.5 | 0.0 |
| 1344.2 | A | 0.1 | 0.0 | 6.9 | 0.0 | 1.1 | 1.2 |
| 1352.1 | A | 0.3 | 0.2 | 0.9 | 0.2 | 0.1 | 0.6 |
| 1355.6 | A | 0.2 | 0.1 | 0.0 | 0.1 | 0.0 | 0.6 |
| 1357.5 | A | 0.1 | 3.1 | 0.5 | 0.4 | 0.0 | 0.9 |
| 1411.8 | A | 6.2 | 0.5 | 0.2 | 0.0 | 0.1 | 0.0 |
| 1430.4 | A | 1.3 | 2.5 | 0.0 | 0.5 | 0.9 | 0.2 |
| 1443.1 | A | 1.8 | 0.1 | 0.8 | 1.2 | 0.2 | 0.4 |
| 1458.7 | A | 1.1 | 1.3 | 0.0 | 1.5 | 0.0 | 0.1 |
| 1491.8 | A | 0.1 | 0.3 | 2.9 | 0.8 | 1.9 | 0.1 |
| 1496.1 | A | 0.0 | 0.0 | 0.2 | 2.6 | 1.2 | 1.9 |
| 1638.2 | A | 0.3 | 0.1 | 0.0 | 0.0 | 0.0 | 0.0 |
| 3016.2 | A | 2.4 | 13.0 | 7.2 | 12.0 | 1.5 | 0.0 |
| 3063.4 | A | 28.5 | 2.0 | 7.5 | 0.5 | 5.3 | 0.9 |
| 3268.8 | A | 16.1 | 22.9 | 55.6 | 3.5 | 17.7 | 2.0 |
| 3342.0 | A | 4.2 | 7.6 | 36.4 | 2.9 | 1.7 | 0.1 |
| 3453.4 | A | 98.7 | 13.3 | 2.3 | 0.2 | 0.0 | 1.9 |
| 3507.7 | A | 1.1 | 15.8 | 2.2 | 2.0 | 1.8 | 2.1 |
| 3540.6 | A | 1.1 | 2.8 | 50.4 | 0.0 | 1.3 | 0.9 |
| 3557.9 | A | 42.0 | 8.5 | 16.3 | 0.2 | 3.4 | 0.0 |
| 3577.7 | A | 4.5 | 13.2 | 22.2 | 3.0 | 0.7 | 0.0 |
| 3643.7 | A | 26.6 | 20.9 | 17.8 | 3.6 | 3.9 | 4.4 |
| 3672.3 | A | 39.8 | 9.7 | 1.6 | 1.4 | 2.3 | 4.4 |
| 3735.5 | A | 10.5 | 15.1 | 6.4 | 1.1 | 0.0 | 0.8 |

The polar modes' values are for transverse waves, and a geometry that makes a longitudinal or an oblique wave would shift them.

The Raman tensors are static ones, which hold for a laser well below the crystal's electronic transitions. On its k-mesh, r²SCAN+rVV10 gives a gap of 2.45 eV and a smallest direct gap of 2.47 eV. The r²SCAN run for the field gives a gap of 2.45 eV on its own mesh. The laser's 2.33 eV is 0.12 eV below the smallest calculated gap, where the approach to resonance can already strengthen some lines more than others.

These gaps are only a guide to where absorption starts, since semilocal functionals tend to make gaps too small, a k-mesh can miss the band edges, and excitons are left out. The modes' frequencies and symmetries don't depend on the laser, but the strengths are those of scattering far from resonance, and a spectrum measured with this laser may have different ones.

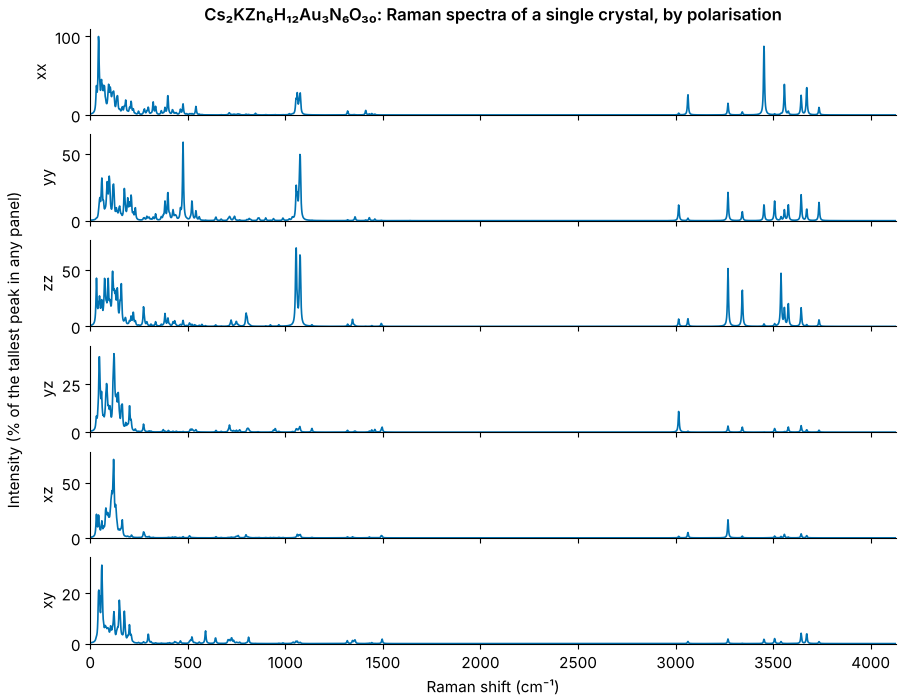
The Raman spectra of a single crystal of ordering F1-1 (P1) at 532 nm and 300 K, with resonance left out. Each panel's two letters are the Cartesian axes along which the incoming and the scattered light are polarised, and each has its own scale. Lines are drawn 6 cm⁻¹ wide.
